# The melt: density, structure, diffusion and viscosity: LuTiFeIrPt, polymorph F3

LuTiFeIrPt is treated as an alloy, with no charges.

Classical molecular dynamics of the melt in a learned interatomic potential, with diffusion from mean squared displacements and viscosity from the Green–Kubo relation. A melt has no memory of a polymorph, so this holds for the composition. The box holds 320 atoms for 82 ps, so the melt cannot part into two liquids or lose a gas as a real one might, and diffusion in so small a box is somewhat too slow. The nuclei are classical, and the potential has no explicit electrons.

A box of 320 atoms was melted at 2706 K and drawn out into a cube. Copies were run at 1.05, 1.2 and 1.35 times 1960 K, from which a slab of polymorph F3 showed signs of melting beside its melt in the runs on the crystal. The melting point may lie well below that. Each settled for 12 ps and was measured for 20 ps at zero pressure, and then ran for 50 ps at its mean volume with a weak thermostat. The time step was 3 fs.

A run is left out if it swelled to over 2.5 times the volume of the crystal at rest, as when something boils off, or if its volume drifted steadily by over 6% from the first three tenths of the measured stretch to the last three. So is any run hotter than one that swelled.

| T (K) | Volume over the crystal's | Drift (%) | Kept |
| --- | --- | --- | --- |
| 2060 | 1.12 ± 0.01 | -0.2 | yes |
| 2350 | 1.14 ± 0.01 | 0.2 | yes |
| 2650 | 1.16 ± 0.01 | -0.2 | yes |

## Density and heat capacity

The enthalpy is measured from the crystal at rest, whose volume is 16.39 Å³ per atom. Errors are from five blocks, and are doubled, since a melt's blocks are correlated. The density is 1.66054 × 133.196/V, where 133.196 is the mean atomic mass.

| T set (K) | T found (K) | Enthalpy (meV/atom) | V (Å³/atom) | Density (g/cm³) |
| --- | --- | --- | --- | --- |
| 2060 | 2041 | 807.5 ± 18.0 | 18.43 ± 0.05 | 11.999 ± 0.034 |
| 2350 | 2333 | 916.4 ± 6.7 | 18.72 ± 0.06 | 11.813 ± 0.039 |
| 2650 | 2636 | 1020.0 ± 22.6 | 19.01 ± 0.04 | 11.635 ± 0.024 |

A melt that is still settling, or boiling, shows a drift. These are successive tenths of each measured stretch, as the enthalpy and V.

| Tenth | 2060 K | 2350 K | 2650 K |
| --- | --- | --- | --- |
| 1 | 784.2, 18.38 | 906.4, 18.76 | 1034.2, 19.02 |
| 2 | 790.8, 18.43 | 922.1, 18.72 | 1028.5, 19.07 |
| 3 | 827.4, 18.49 | 900.5, 18.68 | 1040.3, 19.05 |
| 4 | 836.6, 18.50 | 909.8, 18.62 | 1064.2, 19.07 |
| 5 | 828.7, 18.50 | 915.8, 18.73 | 1049.1, 19.04 |
| 6 | 811.1, 18.49 | 916.0, 18.69 | 1002.5, 18.92 |
| 7 | 804.6, 18.36 | 905.7, 18.77 | 981.0, 18.88 |
| 8 | 818.8, 18.41 | 942.5, 18.90 | 992.5, 19.04 |
| 9 | 792.3, 18.37 | 929.7, 18.76 | 1009.4, 19.09 |
| 10 | 780.5, 18.39 | 915.3, 18.60 | 998.7, 18.92 |

A straight line's slope is Σ (T − T̄) y / Σ (T − T̄)², with the temperatures found, and its error is from the points' errors or their scatter, whichever is larger. With y = ln V the expansion is 9.17/177033 = 52 ± 6 × 10⁻⁶/K, and with y the enthalpy the heat capacity is 63216/177033 = 0.3571 meV/K per atom, or 4.14 ± 0.56 k.

## Structure

g(r) is the density of one element's atoms at a distance r from another's, over their mean density. It was gathered in steps of 0.05 Å, and is printed in steps of 0.1 Å from the first that isn't empty.

At 2060 K:

| r (Å) | Ti–Ti | Ti–Fe | Ti–Lu | Ti–Ir | Ti–Pt | Fe–Fe | Fe–Lu | Fe–Ir | Fe–Pt | Lu–Lu | Lu–Ir | Lu–Pt | Ir–Ir | Ir–Pt | Pt–Pt |
| --- | --- | --- | --- | --- | --- | --- | --- | --- | --- | --- | --- | --- | --- | --- | --- |
| 1.95 | 0 | 0.04 | 0 | 0 | 0 | 0.09 | 0 | 0 | 0 | 0 | 0 | 0 | 0 | 0 | 0 |
| 2.05 | 0 | 0.21 | 0 | 0.01 | 0 | 0.36 | 0 | 0 | 0 | 0 | 0 | 0 | 0 | 0 | 0 |
| 2.15 | 0 | 0.50 | 0 | 0.21 | 0.04 | 1.28 | 0 | 0.13 | 0.06 | 0 | 0 | 0 | 0 | 0 | 0 |
| 2.25 | 0.01 | 1.00 | 0 | 1.00 | 0.30 | 2.64 | 0.01 | 0.80 | 0.43 | 0 | 0.01 | 0.01 | 0.05 | 0.01 | 0 |
| 2.35 | 0.03 | 1.44 | 0 | 2.43 | 1.07 | 3.58 | 0.07 | 1.96 | 1.16 | 0 | 0.06 | 0.10 | 0.19 | 0.09 | 0.07 |
| 2.45 | 0.15 | 2.17 | 0.01 | 3.90 | 2.20 | 4.05 | 0.23 | 2.93 | 1.84 | 0 | 0.32 | 0.56 | 0.66 | 0.36 | 0.35 |
| 2.55 | 0.41 | 2.51 | 0.03 | 4.41 | 2.99 | 3.76 | 0.47 | 3.22 | 2.25 | 0 | 1.06 | 1.57 | 1.43 | 0.93 | 0.92 |
| 2.65 | 0.85 | 2.65 | 0.12 | 4.09 | 3.09 | 3.10 | 0.91 | 3.00 | 2.21 | 0.01 | 2.16 | 2.98 | 1.76 | 1.47 | 1.68 |
| 2.75 | 1.22 | 2.60 | 0.30 | 3.41 | 2.70 | 2.65 | 1.32 | 2.33 | 1.97 | 0.05 | 2.83 | 4.04 | 2.01 | 1.62 | 1.72 |
| 2.85 | 1.52 | 2.33 | 0.66 | 2.72 | 2.19 | 2.06 | 1.67 | 1.84 | 1.53 | 0.16 | 3.07 | 4.27 | 1.76 | 1.54 | 1.73 |
| 2.95 | 1.84 | 1.99 | 1.20 | 2.01 | 1.74 | 1.48 | 1.74 | 1.41 | 1.23 | 0.45 | 2.97 | 3.90 | 1.51 | 1.25 | 1.79 |
| 3.05 | 1.93 | 1.64 | 1.55 | 1.42 | 1.29 | 1.16 | 1.73 | 1.06 | 0.88 | 0.80 | 2.48 | 3.12 | 1.12 | 1.13 | 1.36 |
| 3.15 | 1.91 | 1.34 | 1.87 | 1.04 | 0.96 | 1.01 | 1.57 | 0.83 | 0.76 | 1.30 | 2.03 | 2.49 | 0.97 | 0.92 | 1.08 |
| 3.25 | 1.58 | 1.07 | 2.00 | 0.86 | 0.81 | 0.83 | 1.44 | 0.73 | 0.62 | 1.76 | 1.45 | 1.88 | 0.72 | 0.74 | 0.92 |
| 3.35 | 1.46 | 0.88 | 1.97 | 0.62 | 0.58 | 0.70 | 1.21 | 0.61 | 0.52 | 2.10 | 1.20 | 1.45 | 0.65 | 0.60 | 0.78 |
| 3.45 | 1.19 | 0.79 | 1.79 | 0.53 | 0.50 | 0.63 | 1.02 | 0.51 | 0.50 | 2.12 | 0.99 | 1.09 | 0.56 | 0.60 | 0.77 |
| 3.55 | 0.95 | 0.67 | 1.62 | 0.45 | 0.43 | 0.57 | 0.85 | 0.47 | 0.45 | 2.15 | 0.73 | 0.87 | 0.56 | 0.59 | 0.70 |
| 3.65 | 0.89 | 0.61 | 1.33 | 0.38 | 0.39 | 0.57 | 0.71 | 0.54 | 0.50 | 1.88 | 0.62 | 0.71 | 0.58 | 0.61 | 0.68 |
| 3.75 | 0.79 | 0.60 | 1.08 | 0.39 | 0.39 | 0.57 | 0.61 | 0.51 | 0.50 | 1.64 | 0.52 | 0.57 | 0.68 | 0.65 | 0.80 |
| 3.85 | 0.69 | 0.63 | 0.91 | 0.36 | 0.37 | 0.72 | 0.58 | 0.61 | 0.53 | 1.48 | 0.46 | 0.54 | 0.71 | 0.70 | 0.80 |
| 3.95 | 0.66 | 0.65 | 0.82 | 0.42 | 0.37 | 0.79 | 0.51 | 0.70 | 0.60 | 1.20 | 0.43 | 0.48 | 0.82 | 0.78 | 0.92 |
| 4.05 | 0.70 | 0.74 | 0.73 | 0.46 | 0.43 | 0.87 | 0.52 | 0.79 | 0.65 | 0.97 | 0.41 | 0.46 | 0.99 | 0.93 | 0.94 |
| 4.15 | 0.74 | 0.83 | 0.72 | 0.53 | 0.50 | 0.99 | 0.58 | 0.92 | 0.78 | 0.79 | 0.42 | 0.42 | 1.08 | 1.00 | 1.06 |
| 4.25 | 0.76 | 0.87 | 0.66 | 0.62 | 0.57 | 1.09 | 0.58 | 1.04 | 0.85 | 0.72 | 0.45 | 0.44 | 1.18 | 1.09 | 1.21 |
| 4.35 | 0.85 | 1.02 | 0.70 | 0.71 | 0.69 | 1.14 | 0.62 | 1.13 | 0.90 | 0.68 | 0.48 | 0.44 | 1.26 | 1.18 | 1.18 |
| 4.45 | 0.94 | 1.14 | 0.72 | 0.84 | 0.80 | 1.20 | 0.73 | 1.17 | 1.02 | 0.64 | 0.54 | 0.54 | 1.29 | 1.22 | 1.20 |
| 4.55 | 1.03 | 1.16 | 0.84 | 0.95 | 0.87 | 1.31 | 0.83 | 1.21 | 1.11 | 0.60 | 0.64 | 0.58 | 1.38 | 1.22 | 1.25 |
| 4.65 | 1.02 | 1.23 | 0.89 | 1.06 | 0.97 | 1.28 | 0.90 | 1.29 | 1.13 | 0.67 | 0.72 | 0.66 | 1.35 | 1.23 | 1.32 |
| 4.75 | 1.11 | 1.30 | 1.00 | 1.12 | 1.05 | 1.34 | 1.01 | 1.31 | 1.17 | 0.74 | 0.84 | 0.77 | 1.30 | 1.25 | 1.24 |
| 4.85 | 1.25 | 1.29 | 1.08 | 1.11 | 1.12 | 1.31 | 1.08 | 1.29 | 1.18 | 0.84 | 0.93 | 0.85 | 1.34 | 1.22 | 1.24 |
| 4.95 | 1.21 | 1.25 | 1.21 | 1.17 | 1.13 | 1.23 | 1.15 | 1.28 | 1.16 | 0.95 | 1.04 | 0.96 | 1.26 | 1.21 | 1.24 |
| 5.05 | 1.16 | 1.24 | 1.20 | 1.24 | 1.17 | 1.25 | 1.19 | 1.23 | 1.22 | 1.07 | 1.08 | 1.01 | 1.24 | 1.18 | 1.23 |
| 5.15 | 1.17 | 1.15 | 1.26 | 1.19 | 1.20 | 1.17 | 1.20 | 1.21 | 1.18 | 1.13 | 1.12 | 1.09 | 1.18 | 1.17 | 1.22 |
| 5.25 | 1.11 | 1.17 | 1.25 | 1.19 | 1.21 | 1.07 | 1.20 | 1.14 | 1.11 | 1.24 | 1.22 | 1.13 | 1.10 | 1.17 | 1.22 |
| 5.35 | 1.01 | 1.06 | 1.27 | 1.15 | 1.21 | 1.09 | 1.13 | 1.09 | 1.10 | 1.27 | 1.26 | 1.16 | 1.09 | 1.13 | 1.17 |
| 5.45 | 1.00 | 1.06 | 1.18 | 1.15 | 1.20 | 1.00 | 1.14 | 1.06 | 1.04 | 1.34 | 1.23 | 1.20 | 1.08 | 1.07 | 1.18 |
| 5.55 | 0.89 | 0.99 | 1.13 | 1.13 | 1.18 | 0.97 | 1.12 | 1.03 | 1.02 | 1.27 | 1.22 | 1.21 | 1.03 | 1.03 | 1.10 |
| 5.65 | 0.90 | 0.95 | 1.09 | 1.09 | 1.12 | 0.94 | 1.06 | 0.97 | 1.03 | 1.24 | 1.19 | 1.20 | 0.95 | 0.99 | 1.08 |
| 5.75 | 0.88 | 0.96 | 1.03 | 1.06 | 1.09 | 0.93 | 0.97 | 0.95 | 0.96 | 1.14 | 1.18 | 1.17 | 0.89 | 0.92 | 1.01 |
| 5.85 | 0.86 | 0.90 | 0.97 | 1.02 | 1.10 | 0.88 | 1.00 | 0.86 | 0.93 | 1.13 | 1.11 | 1.15 | 0.83 | 0.89 | 0.96 |
| 5.95 | 0.88 | 0.90 | 0.90 | 0.98 | 1.03 | 0.85 | 0.96 | 0.88 | 0.90 | 1.08 | 1.10 | 1.12 | 0.81 | 0.83 | 0.91 |

At 2350 K:

| r (Å) | Ti–Ti | Ti–Fe | Ti–Lu | Ti–Ir | Ti–Pt | Fe–Fe | Fe–Lu | Fe–Ir | Fe–Pt | Lu–Lu | Lu–Ir | Lu–Pt | Ir–Ir | Ir–Pt | Pt–Pt |
| --- | --- | --- | --- | --- | --- | --- | --- | --- | --- | --- | --- | --- | --- | --- | --- |
| 1.75 | 0 | 0.01 | 0 | 0 | 0 | 0 | 0 | 0 | 0 | 0 | 0 | 0 | 0 | 0 | 0 |
| 1.85 | 0 | 0.03 | 0 | 0 | 0 | 0.03 | 0 | 0 | 0 | 0 | 0 | 0 | 0 | 0 | 0 |
| 1.95 | 0 | 0.12 | 0 | 0 | 0 | 0.09 | 0 | 0 | 0 | 0 | 0 | 0 | 0 | 0 | 0 |
| 2.05 | 0 | 0.29 | 0 | 0.03 | 0.01 | 0.48 | 0 | 0.03 | 0.01 | 0 | 0 | 0 | 0 | 0 | 0 |
| 2.15 | 0.01 | 0.59 | 0 | 0.35 | 0.10 | 1.30 | 0.02 | 0.27 | 0.13 | 0 | 0 | 0 | 0 | 0 | 0 |
| 2.25 | 0.01 | 1.04 | 0 | 1.20 | 0.44 | 2.41 | 0.03 | 0.97 | 0.56 | 0 | 0.01 | 0.02 | 0.04 | 0.02 | 0.02 |
| 2.35 | 0.09 | 1.67 | 0 | 2.61 | 1.25 | 3.09 | 0.13 | 1.84 | 1.46 | 0 | 0.10 | 0.17 | 0.27 | 0.16 | 0.11 |
| 2.45 | 0.29 | 1.96 | 0.02 | 3.76 | 2.21 | 3.27 | 0.36 | 2.61 | 2.12 | 0 | 0.53 | 0.72 | 0.78 | 0.51 | 0.46 |
| 2.55 | 0.53 | 2.19 | 0.04 | 4.08 | 2.79 | 3.10 | 0.72 | 2.78 | 2.52 | 0 | 1.31 | 1.76 | 1.42 | 1.03 | 1.07 |
| 2.65 | 1.02 | 2.26 | 0.15 | 3.90 | 2.82 | 2.68 | 1.12 | 2.58 | 2.33 | 0.02 | 2.12 | 2.89 | 1.93 | 1.53 | 1.58 |
| 2.75 | 1.48 | 2.23 | 0.38 | 3.26 | 2.60 | 2.26 | 1.53 | 2.05 | 1.94 | 0.09 | 2.88 | 3.67 | 1.76 | 1.56 | 1.65 |
| 2.85 | 1.89 | 1.98 | 0.70 | 2.59 | 2.08 | 1.65 | 1.81 | 1.59 | 1.67 | 0.23 | 2.96 | 3.77 | 1.60 | 1.58 | 1.55 |
| 2.95 | 2.10 | 1.72 | 1.15 | 1.95 | 1.78 | 1.46 | 1.95 | 1.28 | 1.31 | 0.48 | 2.69 | 3.44 | 1.46 | 1.38 | 1.53 |
| 3.05 | 2.04 | 1.46 | 1.43 | 1.56 | 1.30 | 1.10 | 1.91 | 1.01 | 1.07 | 0.87 | 2.38 | 2.81 | 1.10 | 1.14 | 1.23 |
| 3.15 | 2.03 | 1.25 | 1.66 | 1.15 | 1.03 | 0.98 | 1.68 | 0.83 | 0.84 | 1.31 | 1.83 | 2.31 | 0.87 | 0.91 | 0.93 |
| 3.25 | 1.73 | 1.04 | 1.80 | 0.89 | 0.78 | 0.77 | 1.51 | 0.70 | 0.71 | 1.65 | 1.52 | 1.79 | 0.80 | 0.80 | 0.84 |
| 3.35 | 1.48 | 0.86 | 1.68 | 0.75 | 0.67 | 0.72 | 1.32 | 0.60 | 0.68 | 1.93 | 1.20 | 1.44 | 0.72 | 0.69 | 0.77 |
| 3.45 | 1.38 | 0.75 | 1.59 | 0.59 | 0.56 | 0.63 | 1.13 | 0.56 | 0.58 | 2.03 | 0.98 | 1.11 | 0.69 | 0.67 | 0.74 |
| 3.55 | 1.11 | 0.70 | 1.40 | 0.52 | 0.48 | 0.61 | 0.96 | 0.50 | 0.57 | 2.01 | 0.80 | 0.88 | 0.64 | 0.62 | 0.74 |
| 3.65 | 0.91 | 0.65 | 1.22 | 0.52 | 0.47 | 0.61 | 0.85 | 0.51 | 0.58 | 1.89 | 0.68 | 0.73 | 0.60 | 0.64 | 0.79 |
| 3.75 | 0.87 | 0.63 | 1.05 | 0.48 | 0.41 | 0.65 | 0.75 | 0.52 | 0.57 | 1.65 | 0.57 | 0.64 | 0.71 | 0.67 | 0.73 |
| 3.85 | 0.78 | 0.62 | 0.91 | 0.47 | 0.43 | 0.70 | 0.69 | 0.59 | 0.63 | 1.37 | 0.53 | 0.52 | 0.76 | 0.74 | 0.79 |
| 3.95 | 0.79 | 0.67 | 0.79 | 0.51 | 0.45 | 0.76 | 0.67 | 0.67 | 0.66 | 1.24 | 0.47 | 0.51 | 0.91 | 0.83 | 0.90 |
| 4.05 | 0.79 | 0.70 | 0.76 | 0.56 | 0.48 | 0.78 | 0.62 | 0.74 | 0.72 | 1.03 | 0.46 | 0.52 | 0.99 | 0.87 | 0.95 |
| 4.15 | 0.86 | 0.71 | 0.75 | 0.60 | 0.54 | 1.01 | 0.64 | 0.85 | 0.81 | 0.90 | 0.47 | 0.48 | 1.03 | 0.97 | 0.92 |
| 4.25 | 0.91 | 0.88 | 0.69 | 0.68 | 0.63 | 1.03 | 0.64 | 0.92 | 0.87 | 0.80 | 0.46 | 0.50 | 1.12 | 1.06 | 1.14 |
| 4.35 | 0.96 | 0.91 | 0.68 | 0.78 | 0.70 | 1.07 | 0.75 | 1.02 | 1.01 | 0.82 | 0.50 | 0.53 | 1.27 | 1.15 | 1.09 |
| 4.45 | 1.01 | 1.03 | 0.77 | 0.87 | 0.79 | 1.07 | 0.79 | 1.05 | 1.04 | 0.70 | 0.55 | 0.59 | 1.32 | 1.19 | 1.19 |
| 4.55 | 1.06 | 1.10 | 0.80 | 0.99 | 0.86 | 1.19 | 0.86 | 1.13 | 1.11 | 0.69 | 0.64 | 0.62 | 1.28 | 1.20 | 1.16 |
| 4.65 | 1.14 | 1.12 | 0.88 | 1.05 | 0.95 | 1.17 | 0.92 | 1.18 | 1.16 | 0.75 | 0.73 | 0.72 | 1.25 | 1.20 | 1.20 |
| 4.75 | 1.16 | 1.16 | 0.94 | 1.11 | 1.00 | 1.14 | 1.03 | 1.23 | 1.16 | 0.83 | 0.80 | 0.82 | 1.33 | 1.23 | 1.27 |
| 4.85 | 1.21 | 1.20 | 1.04 | 1.15 | 1.09 | 1.22 | 1.06 | 1.22 | 1.22 | 0.83 | 0.91 | 0.88 | 1.32 | 1.24 | 1.20 |
| 4.95 | 1.23 | 1.20 | 1.11 | 1.18 | 1.12 | 1.18 | 1.12 | 1.19 | 1.19 | 0.91 | 0.96 | 0.93 | 1.28 | 1.24 | 1.19 |
| 5.05 | 1.24 | 1.16 | 1.17 | 1.22 | 1.18 | 1.11 | 1.17 | 1.21 | 1.21 | 0.99 | 1.06 | 1.02 | 1.28 | 1.20 | 1.25 |
| 5.15 | 1.19 | 1.14 | 1.20 | 1.22 | 1.14 | 1.07 | 1.22 | 1.18 | 1.20 | 1.12 | 1.11 | 1.08 | 1.17 | 1.17 | 1.26 |
| 5.25 | 1.05 | 1.11 | 1.19 | 1.22 | 1.17 | 1.04 | 1.18 | 1.11 | 1.17 | 1.15 | 1.16 | 1.13 | 1.21 | 1.12 | 1.19 |
| 5.35 | 1.11 | 1.08 | 1.20 | 1.16 | 1.17 | 1.02 | 1.18 | 1.10 | 1.14 | 1.29 | 1.16 | 1.17 | 1.14 | 1.13 | 1.16 |
| 5.45 | 1.03 | 1.04 | 1.13 | 1.13 | 1.14 | 0.97 | 1.14 | 1.06 | 1.09 | 1.23 | 1.18 | 1.17 | 1.11 | 1.07 | 1.11 |
| 5.55 | 0.99 | 1.00 | 1.11 | 1.10 | 1.15 | 0.91 | 1.12 | 0.99 | 1.04 | 1.23 | 1.19 | 1.18 | 1.02 | 1.00 | 1.10 |
| 5.65 | 0.93 | 0.99 | 1.03 | 1.10 | 1.12 | 0.92 | 1.06 | 0.99 | 1.01 | 1.26 | 1.18 | 1.17 | 0.94 | 1.00 | 1.07 |
| 5.75 | 0.93 | 0.97 | 0.99 | 1.06 | 1.07 | 0.86 | 1.01 | 0.97 | 1.01 | 1.14 | 1.13 | 1.15 | 0.92 | 0.94 | 0.96 |
| 5.85 | 0.87 | 0.96 | 0.96 | 1.00 | 1.06 | 0.83 | 1.02 | 0.90 | 1.00 | 1.10 | 1.13 | 1.11 | 0.88 | 0.87 | 0.89 |
| 5.95 | 0.87 | 0.96 | 0.94 | 0.96 | 1.06 | 0.83 | 0.98 | 0.91 | 0.95 | 1.03 | 1.06 | 1.09 | 0.86 | 0.87 | 0.88 |

At 2650 K:

| r (Å) | Ti–Ti | Ti–Fe | Ti–Lu | Ti–Ir | Ti–Pt | Fe–Fe | Fe–Lu | Fe–Ir | Fe–Pt | Lu–Lu | Lu–Ir | Lu–Pt | Ir–Ir | Ir–Pt | Pt–Pt |
| --- | --- | --- | --- | --- | --- | --- | --- | --- | --- | --- | --- | --- | --- | --- | --- |
| 1.85 | 0 | 0.06 | 0 | 0 | 0 | 0.01 | 0 | 0 | 0 | 0 | 0 | 0 | 0 | 0 | 0 |
| 1.95 | 0 | 0.18 | 0 | 0.01 | 0 | 0.16 | 0 | 0 | 0 | 0 | 0 | 0 | 0 | 0 | 0 |
| 2.05 | 0 | 0.33 | 0 | 0.07 | 0.01 | 0.55 | 0 | 0.04 | 0.01 | 0 | 0 | 0 | 0 | 0 | 0 |
| 2.15 | 0.01 | 0.75 | 0 | 0.40 | 0.14 | 1.33 | 0.01 | 0.36 | 0.17 | 0 | 0 | 0 | 0 | 0 | 0 |
| 2.25 | 0.04 | 1.17 | 0.01 | 1.34 | 0.58 | 2.22 | 0.05 | 0.99 | 0.65 | 0 | 0.03 | 0.04 | 0.07 | 0.06 | 0.03 |
| 2.35 | 0.09 | 1.71 | 0 | 2.43 | 1.36 | 2.95 | 0.16 | 1.87 | 1.52 | 0 | 0.20 | 0.21 | 0.34 | 0.20 | 0.15 |
| 2.45 | 0.27 | 2.06 | 0.02 | 3.44 | 2.32 | 3.10 | 0.39 | 2.47 | 2.22 | 0 | 0.66 | 0.83 | 0.95 | 0.61 | 0.54 |
| 2.55 | 0.52 | 2.21 | 0.07 | 3.80 | 2.94 | 2.79 | 0.76 | 2.77 | 2.42 | 0.01 | 1.42 | 1.84 | 1.57 | 1.05 | 1.00 |
| 2.65 | 0.96 | 2.19 | 0.23 | 3.41 | 2.83 | 2.35 | 1.18 | 2.45 | 2.32 | 0.02 | 2.34 | 2.87 | 1.88 | 1.44 | 1.44 |
| 2.75 | 1.41 | 2.09 | 0.44 | 2.90 | 2.54 | 2.01 | 1.48 | 1.95 | 1.99 | 0.09 | 2.89 | 3.36 | 1.84 | 1.58 | 1.64 |
| 2.85 | 1.63 | 1.89 | 0.80 | 2.37 | 2.12 | 1.72 | 1.65 | 1.60 | 1.64 | 0.25 | 2.91 | 3.32 | 1.66 | 1.47 | 1.59 |
| 2.95 | 1.79 | 1.68 | 1.20 | 1.73 | 1.72 | 1.43 | 1.76 | 1.25 | 1.39 | 0.47 | 2.78 | 3.19 | 1.40 | 1.30 | 1.30 |
| 3.05 | 1.88 | 1.46 | 1.52 | 1.40 | 1.37 | 1.18 | 1.80 | 1.02 | 1.13 | 0.85 | 2.33 | 2.62 | 1.06 | 1.03 | 1.18 |
| 3.15 | 1.81 | 1.26 | 1.71 | 1.16 | 1.07 | 0.99 | 1.66 | 0.85 | 0.90 | 1.22 | 1.87 | 2.16 | 0.91 | 0.96 | 0.99 |
| 3.25 | 1.60 | 1.03 | 1.79 | 0.89 | 0.91 | 0.84 | 1.42 | 0.68 | 0.80 | 1.62 | 1.58 | 1.77 | 0.78 | 0.80 | 0.84 |
| 3.35 | 1.47 | 0.96 | 1.83 | 0.74 | 0.73 | 0.78 | 1.28 | 0.63 | 0.67 | 1.79 | 1.29 | 1.37 | 0.83 | 0.75 | 0.86 |
| 3.45 | 1.15 | 0.82 | 1.62 | 0.65 | 0.67 | 0.66 | 1.14 | 0.57 | 0.63 | 1.91 | 0.98 | 1.07 | 0.65 | 0.65 | 0.74 |
| 3.55 | 1.04 | 0.77 | 1.46 | 0.58 | 0.56 | 0.61 | 0.97 | 0.58 | 0.58 | 1.78 | 0.91 | 0.91 | 0.59 | 0.64 | 0.69 |
| 3.65 | 0.99 | 0.67 | 1.25 | 0.54 | 0.51 | 0.63 | 0.84 | 0.57 | 0.59 | 1.74 | 0.70 | 0.81 | 0.62 | 0.63 | 0.72 |
| 3.75 | 0.95 | 0.66 | 1.17 | 0.49 | 0.50 | 0.67 | 0.79 | 0.58 | 0.67 | 1.58 | 0.59 | 0.67 | 0.71 | 0.70 | 0.73 |
| 3.85 | 0.78 | 0.66 | 1.00 | 0.49 | 0.48 | 0.74 | 0.73 | 0.64 | 0.63 | 1.41 | 0.58 | 0.59 | 0.80 | 0.78 | 0.81 |
| 3.95 | 0.80 | 0.66 | 0.87 | 0.50 | 0.49 | 0.79 | 0.66 | 0.71 | 0.71 | 1.19 | 0.51 | 0.52 | 0.88 | 0.82 | 0.90 |
| 4.05 | 0.79 | 0.72 | 0.78 | 0.57 | 0.52 | 0.82 | 0.67 | 0.78 | 0.78 | 1.05 | 0.53 | 0.55 | 0.93 | 0.90 | 0.95 |
| 4.15 | 0.78 | 0.78 | 0.76 | 0.63 | 0.60 | 0.92 | 0.64 | 0.84 | 0.84 | 0.93 | 0.51 | 0.51 | 1.02 | 1.01 | 0.98 |
| 4.25 | 0.86 | 0.83 | 0.77 | 0.71 | 0.64 | 0.95 | 0.72 | 0.90 | 0.91 | 0.85 | 0.53 | 0.54 | 1.18 | 1.08 | 1.01 |
| 4.35 | 0.86 | 0.91 | 0.77 | 0.79 | 0.70 | 1.01 | 0.75 | 0.96 | 0.94 | 0.79 | 0.53 | 0.57 | 1.14 | 1.12 | 1.08 |
| 4.45 | 0.94 | 0.97 | 0.77 | 0.85 | 0.82 | 1.11 | 0.81 | 1.04 | 1.02 | 0.76 | 0.62 | 0.59 | 1.21 | 1.16 | 1.15 |
| 4.55 | 0.97 | 1.01 | 0.85 | 0.91 | 0.83 | 1.08 | 0.87 | 1.11 | 1.07 | 0.71 | 0.65 | 0.67 | 1.27 | 1.17 | 1.14 |
| 4.65 | 1.03 | 1.09 | 0.92 | 1.01 | 0.94 | 1.12 | 0.92 | 1.11 | 1.14 | 0.76 | 0.74 | 0.70 | 1.28 | 1.20 | 1.29 |
| 4.75 | 1.18 | 1.10 | 1.00 | 1.07 | 1.02 | 1.17 | 1.07 | 1.15 | 1.16 | 0.80 | 0.85 | 0.77 | 1.31 | 1.26 | 1.25 |
| 4.85 | 1.12 | 1.15 | 1.07 | 1.13 | 1.10 | 1.13 | 1.10 | 1.18 | 1.20 | 0.83 | 0.90 | 0.87 | 1.30 | 1.23 | 1.21 |
| 4.95 | 1.14 | 1.18 | 1.09 | 1.14 | 1.14 | 1.13 | 1.15 | 1.21 | 1.21 | 0.95 | 0.97 | 0.93 | 1.27 | 1.21 | 1.21 |
| 5.05 | 1.15 | 1.15 | 1.18 | 1.18 | 1.13 | 1.12 | 1.23 | 1.15 | 1.20 | 0.94 | 1.02 | 0.99 | 1.26 | 1.20 | 1.15 |
| 5.15 | 1.10 | 1.08 | 1.17 | 1.17 | 1.18 | 1.06 | 1.25 | 1.17 | 1.18 | 1.05 | 1.10 | 1.06 | 1.20 | 1.18 | 1.11 |
| 5.25 | 1.08 | 1.07 | 1.17 | 1.17 | 1.16 | 1.02 | 1.19 | 1.12 | 1.13 | 1.13 | 1.11 | 1.14 | 1.20 | 1.15 | 1.18 |
| 5.35 | 1.05 | 1.04 | 1.17 | 1.17 | 1.14 | 1.00 | 1.15 | 1.08 | 1.17 | 1.17 | 1.11 | 1.15 | 1.12 | 1.12 | 1.12 |
| 5.45 | 1.01 | 1.03 | 1.15 | 1.17 | 1.16 | 1.01 | 1.18 | 1.04 | 1.10 | 1.14 | 1.14 | 1.15 | 1.04 | 1.10 | 1.10 |
| 5.55 | 0.95 | 0.99 | 1.10 | 1.11 | 1.12 | 0.93 | 1.15 | 1.01 | 1.04 | 1.13 | 1.18 | 1.16 | 1.01 | 1.04 | 1.06 |
| 5.65 | 0.98 | 0.99 | 1.09 | 1.08 | 1.11 | 0.91 | 1.11 | 0.98 | 1.03 | 1.18 | 1.17 | 1.15 | 1.01 | 0.96 | 1.00 |
| 5.75 | 0.96 | 0.94 | 1.00 | 1.08 | 1.13 | 0.85 | 1.06 | 0.94 | 0.99 | 1.09 | 1.12 | 1.13 | 0.97 | 0.95 | 0.95 |
| 5.85 | 0.90 | 0.90 | 1.01 | 1.02 | 1.05 | 0.92 | 1.04 | 0.91 | 0.96 | 1.05 | 1.12 | 1.12 | 0.93 | 0.92 | 0.90 |
| 5.95 | 0.90 | 0.92 | 0.99 | 1.03 | 1.01 | 0.85 | 1.04 | 0.90 | 0.93 | 1.02 | 1.09 | 1.11 | 0.90 | 0.90 | 0.86 |

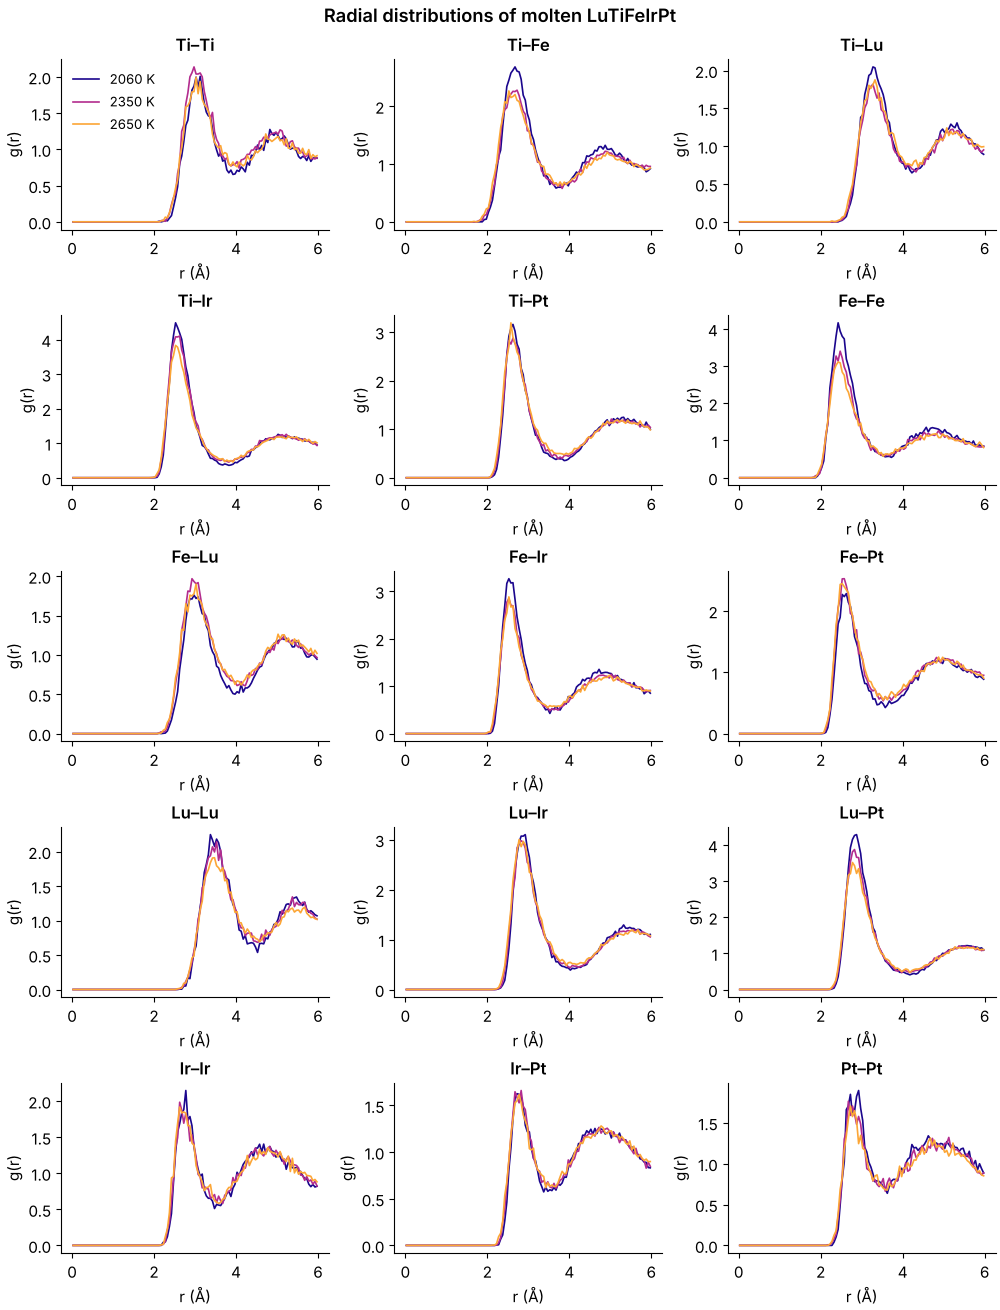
The radial distribution of each pair of elements in molten LuTiFeIrPt, at 2060, 2350 and 2650 K.

The number of neighbours is the integral of 4πr²ρ g(r) out to the minimum after the first peak, on the finer steps. A peak under 0.8 doesn't count, and a pair is left out unless g(r), smoothed, then falls to under 1 and under 0.6 of the peak within the range gathered.

| T (K) | Pair | Peak (Å) | Height | Minimum (Å) | Of the second round the first | Of the first round the second |
| --- | --- | --- | --- | --- | --- | --- |
| 2060 | Ti–Ti | 3.12 | 2.0 | 3.95 | 2.48 | 2.48 |
| 2350 | Ti–Ti | 2.98 | 2.1 | 3.95 | 2.74 | 2.74 |
| 2650 | Ti–Ti | 3.03 | 2.0 | 4.05 | 2.70 | 2.70 |
| 2060 | Ti–Fe | 2.68 | 2.7 | 3.75 | 2.73 | 2.73 |
| 2350 | Ti–Fe | 2.73 | 2.3 | 3.85 | 2.61 | 2.61 |
| 2650 | Ti–Fe | 2.53 | 2.3 | 3.75 | 2.51 | 2.51 |
| 2060 | Ti–Lu | 3.28 | 2.0 | 4.30 | 3.17 | 3.17 |
| 2350 | Ti–Lu | 3.28 | 1.8 | 4.30 | 2.94 | 2.94 |
| 2650 | Ti–Lu | 3.33 | 1.9 | 4.20 | 2.89 | 2.89 |
| 2060 | Ti–Ir | 2.53 | 4.5 | 3.85 | 3.14 | 3.14 |
| 2350 | Ti–Ir | 2.62 | 4.1 | 3.85 | 3.16 | 3.16 |
| 2650 | Ti–Ir | 2.53 | 3.8 | 3.85 | 2.94 | 2.94 |
| 2060 | Ti–Pt | 2.62 | 3.2 | 3.90 | 2.45 | 2.45 |
| 2350 | Ti–Pt | 2.62 | 2.9 | 3.80 | 2.36 | 2.36 |
| 2650 | Ti–Pt | 2.58 | 3.2 | 3.90 | 2.55 | 2.55 |
| 2060 | Fe–Fe | 2.43 | 4.2 | 3.70 | 3.01 | 3.01 |
| 2350 | Fe–Fe | 2.48 | 3.4 | 3.60 | 2.56 | 2.56 |
| 2650 | Fe–Fe | 2.43 | 3.1 | 3.55 | 2.40 | 2.40 |
| 2060 | Fe–Lu | 2.98 | 1.8 | 4.00 | 2.29 | 2.29 |
| 2350 | Fe–Lu | 2.93 | 2.0 | 4.15 | 2.79 | 2.79 |
| 2650 | Fe–Lu | 3.03 | 1.9 | 4.10 | 2.64 | 2.64 |
| 2060 | Fe–Ir | 2.53 | 3.3 | 3.55 | 2.20 | 2.20 |
| 2350 | Fe–Ir | 2.53 | 2.8 | 3.65 | 2.10 | 2.10 |
| 2650 | Fe–Ir | 2.53 | 2.9 | 3.60 | 2.01 | 2.01 |
| 2060 | Fe–Pt | 2.62 | 2.3 | 3.60 | 1.74 | 1.74 |
| 2350 | Fe–Pt | 2.58 | 2.5 | 3.55 | 1.88 | 1.88 |
| 2650 | Fe–Pt | 2.53 | 2.4 | 3.60 | 1.96 | 1.96 |
| 2060 | Lu–Lu | 3.38 | 2.2 | 4.55 | 3.85 | 3.85 |
| 2350 | Lu–Lu | 3.53 | 2.1 | 4.55 | 3.87 | 3.87 |
| 2650 | Lu–Lu | 3.48 | 1.9 | 4.60 | 3.80 | 3.80 |
| 2060 | Lu–Ir | 2.93 | 3.1 | 4.05 | 3.03 | 3.03 |
| 2350 | Lu–Ir | 2.83 | 3.0 | 4.05 | 3.00 | 3.00 |
| 2650 | Lu–Ir | 2.78 | 3.0 | 4.20 | 3.26 | 3.26 |
| 2060 | Lu–Pt | 2.88 | 4.3 | 4.20 | 4.03 | 4.03 |
| 2350 | Lu–Pt | 2.83 | 3.9 | 4.20 | 3.83 | 3.83 |
| 2650 | Lu–Pt | 2.78 | 3.5 | 4.20 | 3.67 | 3.67 |
| 2060 | Ir–Ir | 2.78 | 2.1 | 3.55 | 1.57 | 1.57 |
| 2350 | Ir–Ir | 2.62 | 2.0 | 3.65 | 1.66 | 1.66 |
| 2650 | Ir–Ir | 2.62 | 1.9 | 3.60 | 1.62 | 1.62 |
| 2060 | Ir–Pt | 2.73 | 1.6 | 3.50 | 1.31 | 1.31 |
| 2350 | Ir–Pt | 2.83 | 1.7 | 3.60 | 1.47 | 1.47 |
| 2650 | Ir–Pt | 2.78 | 1.6 | 3.65 | 1.49 | 1.49 |
| 2060 | Pt–Pt | 2.93 | 1.9 | 3.65 | 1.73 | 1.73 |
| 2350 | Pt–Pt | 2.68 | 1.8 | 3.60 | 1.56 | 1.56 |
| 2650 | Pt–Pt | 2.73 | 1.7 | 3.60 | 1.51 | 1.51 |

## Diffusion

The mean squared displacement of Ti, in Å²:

| Time (ps) | 2060 K | 2350 K | 2650 K |
| --- | --- | --- | --- |
| 0.1 | 0.38 | 0.47 | 0.55 |
| 0.2 | 0.50 | 0.67 | 0.82 |
| 0.3 | 0.67 | 0.91 | 1.13 |
| 0.4 | 0.80 | 1.12 | 1.43 |
| 0.7 | 1.15 | 1.72 | 2.27 |
| 1.2 | 1.67 | 2.66 | 3.61 |
| 1.9 | 2.40 | 3.93 | 5.41 |
| 3.1 | 3.66 | 6.08 | 8.41 |
| 5.0 | 5.59 | 9.44 | 13.10 |
| 7.5 | 8.20 | 13.87 | 19.56 |
| 10.0 | 10.55 | 18.21 | 26.00 |
| 12.5 | 13.09 | 22.19 | 32.53 |
| 15.0 | 15.52 | 26.62 | 39.94 |
| 17.5 | 17.86 | 30.92 | 47.17 |
| 20.0 | 20.67 | 35.52 | 53.96 |

The mean squared displacement of Fe, in Å²:

| Time (ps) | 2060 K | 2350 K | 2650 K |
| --- | --- | --- | --- |
| 0.1 | 0.42 | 0.52 | 0.59 |
| 0.2 | 0.64 | 0.85 | 1.02 |
| 0.3 | 0.84 | 1.15 | 1.40 |
| 0.4 | 1.02 | 1.44 | 1.78 |
| 0.7 | 1.51 | 2.24 | 2.88 |
| 1.2 | 2.28 | 3.51 | 4.67 |
| 1.9 | 3.36 | 5.24 | 7.14 |
| 3.1 | 5.12 | 8.30 | 11.38 |
| 5.0 | 7.79 | 13.10 | 18.04 |
| 7.5 | 11.34 | 19.47 | 27.07 |
| 10.0 | 14.95 | 25.45 | 35.43 |
| 12.5 | 18.09 | 31.26 | 44.62 |
| 15.0 | 21.42 | 37.95 | 53.58 |
| 17.5 | 24.59 | 43.90 | 62.56 |
| 20.0 | 27.52 | 50.72 | 72.18 |

The mean squared displacement of Lu, in Å²:

| Time (ps) | 2060 K | 2350 K | 2650 K |
| --- | --- | --- | --- |
| 0.1 | 0.21 | 0.25 | 0.28 |
| 0.2 | 0.44 | 0.54 | 0.62 |
| 0.3 | 0.56 | 0.72 | 0.86 |
| 0.4 | 0.68 | 0.89 | 1.09 |
| 0.7 | 0.96 | 1.36 | 1.75 |
| 1.2 | 1.38 | 2.08 | 2.80 |
| 1.9 | 1.92 | 3.05 | 4.24 |
| 3.1 | 2.81 | 4.67 | 6.80 |
| 5.0 | 4.14 | 7.27 | 10.94 |
| 7.5 | 6.03 | 10.76 | 16.73 |
| 10.0 | 7.93 | 14.31 | 22.07 |
| 12.5 | 9.67 | 18.07 | 27.33 |
| 15.0 | 11.55 | 21.90 | 33.59 |
| 17.5 | 13.32 | 25.86 | 39.18 |
| 20.0 | 15.21 | 30.04 | 44.84 |

The mean squared displacement of Ir, in Å²:

| Time (ps) | 2060 K | 2350 K | 2650 K |
| --- | --- | --- | --- |
| 0.1 | 0.19 | 0.23 | 0.26 |
| 0.2 | 0.46 | 0.56 | 0.65 |
| 0.3 | 0.63 | 0.81 | 0.98 |
| 0.4 | 0.75 | 1.02 | 1.26 |
| 0.7 | 1.09 | 1.59 | 2.07 |
| 1.2 | 1.62 | 2.48 | 3.32 |
| 1.9 | 2.32 | 3.68 | 5.02 |
| 3.1 | 3.43 | 5.71 | 7.89 |
| 5.0 | 5.02 | 8.97 | 12.45 |
| 7.5 | 6.95 | 13.37 | 18.71 |
| 10.0 | 8.88 | 17.68 | 25.14 |
| 12.5 | 10.58 | 21.98 | 31.55 |
| 15.0 | 12.49 | 26.22 | 38.63 |
| 17.5 | 14.28 | 30.72 | 45.78 |
| 20.0 | 16.50 | 35.62 | 52.38 |

The mean squared displacement of Pt, in Å²:

| Time (ps) | 2060 K | 2350 K | 2650 K |
| --- | --- | --- | --- |
| 0.1 | 0.19 | 0.23 | 0.26 |
| 0.2 | 0.47 | 0.58 | 0.67 |
| 0.3 | 0.67 | 0.86 | 1.01 |
| 0.4 | 0.81 | 1.09 | 1.31 |
| 0.7 | 1.17 | 1.69 | 2.13 |
| 1.2 | 1.71 | 2.63 | 3.42 |
| 1.9 | 2.42 | 3.90 | 5.12 |
| 3.1 | 3.59 | 6.04 | 7.95 |
| 5.0 | 5.28 | 9.39 | 12.44 |
| 7.5 | 7.56 | 14.05 | 18.75 |
| 10.0 | 9.55 | 18.56 | 24.95 |
| 12.5 | 11.63 | 23.25 | 31.35 |
| 15.0 | 13.69 | 28.03 | 37.87 |
| 17.5 | 15.54 | 32.78 | 43.63 |
| 20.0 | 17.36 | 37.96 | 48.90 |

D is a sixth of the slope between a tenth and four tenths of the run, with an error from resampling the atoms. The table has it in 10⁻⁵ cm²/s, which is a tenth of an Å²/ps.

| Element | 2060 K | 2350 K | 2650 K |
| --- | --- | --- | --- |
| Ti | 1.65 ± 0.14 | 2.87 ± 0.22 | 4.55 ± 0.32 |
| Fe | 2.19 ± 0.17 | 4.14 ± 0.38 | 5.97 ± 0.41 |
| Lu | 1.22 ± 0.11 | 2.52 ± 0.25 | 3.75 ± 0.35 |
| Ir | 1.25 ± 0.10 | 2.92 ± 0.21 | 4.45 ± 0.30 |
| Pt | 1.34 ± 0.14 | 3.15 ± 0.28 | 4.09 ± 0.29 |

## Viscosity

The viscosity is V/kT times the integral of a shear stress's correlation with itself. Five independent shear stresses were followed, each in two halves of the run, and the error is the standard error of those ten. The table has the integral in mPa s against its upper limit.

| Limit (ps) | 2060 K | 2350 K | 2650 K |
| --- | --- | --- | --- |
| 0.2 | 4.23 ± 0.29 | 3.71 ± 0.19 | 3.50 ± 0.18 |
| 0.4 | 5.52 ± 0.41 | 4.74 ± 0.37 | 4.41 ± 0.40 |
| 0.6 | 6.47 ± 0.49 | 5.31 ± 0.53 | 4.71 ± 0.63 |
| 0.8 | 7.08 ± 0.63 | 5.83 ± 0.74 | 4.97 ± 0.77 |
| 1.0 | 7.54 ± 0.74 | 6.12 ± 0.91 | 5.28 ± 0.91 |
| 1.2 | 7.78 ± 0.82 | 6.38 ± 1.08 | 5.50 ± 1.00 |
| 1.4 | 8.13 ± 0.94 | 6.47 ± 1.18 | 5.55 ± 1.10 |
| 1.6 | 8.61 ± 1.06 | 6.48 ± 1.31 | 5.35 ± 1.21 |
| 1.8 | 9.09 ± 1.19 | 6.59 ± 1.48 | 5.22 ± 1.30 |
| 2.0 | 9.38 ± 1.28 | 6.95 ± 1.58 | 4.95 ± 1.45 |
| 2.2 | 9.92 ± 1.41 | 7.09 ± 1.64 | 4.70 ± 1.57 |
| 2.4 | 10.38 ± 1.53 | 7.29 ± 1.61 | 4.52 ± 1.63 |
| 2.6 | 10.64 ± 1.63 | 7.59 ± 1.63 | 4.44 ± 1.66 |
| 2.8 | 10.65 ± 1.71 | 7.83 ± 1.71 | 4.28 ± 1.70 |
| 3.0 | 10.65 ± 1.83 | 8.08 ± 1.77 | 4.24 ± 1.71 |
| 3.2 | 10.66 ± 1.96 | 8.09 ± 1.77 | 4.26 ± 1.72 |
| 3.4 | 10.74 ± 2.13 | 8.07 ± 1.81 | 4.35 ± 1.73 |
| 3.6 | 10.66 ± 2.34 | 8.15 ± 1.80 | 4.57 ± 1.70 |
| 3.8 | 10.70 ± 2.52 | 8.25 ± 1.87 | 4.58 ± 1.72 |
| 4.0 | 10.82 ± 2.57 | 8.30 ± 1.91 | 4.73 ± 1.71 |

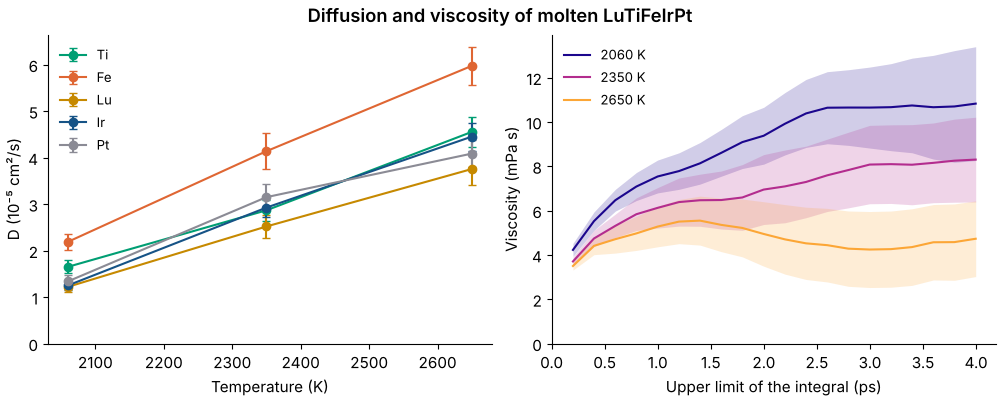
Each element's diffusion coefficient in molten LuTiFeIrPt against temperature (left), and the Green–Kubo integral of its shear stress with its standard error (right). Its noise grows with the limit, so a viscosity is read from the first stretch that rises by under 15%, if there is one, and leaves out any later drift.

Noise grows with the limit, so the value taken is the mean over the first stretch, from 0.6, 1, 1.4 or 2 ps to twice that, in which the integral rises by under 15%. Half that stretch's change is added to its error in quadrature. Failing such a stretch the last is used, and gives only a lower limit if the rise is larger than the error. At 2060 K it is 10.47 ± 2.03 mPa s, from 2 to 4 ps. At 2350 K it is 6.50 ± 1.32 mPa s, from 1 to 2 ps. At 2650 K it is 5.31 ± 1.17 mPa s, from 1 to 2 ps.
